# Isotope shifts of the vibrations: CeCr2AgO8, polymorph S1

The nominal charges in CeCr2AgO8 are Ce +3, Cr +6, Ag +1 and O -2.

The modes are from r²SCAN+rVV10 with a Hubbard U of 4.61 eV on Ce, in our DFT code. The log of the vibrations tells of the spins and the U.

Changing an isotope changes the masses and leaves the force constants alone, so the shifts show which atoms each line belongs to. The dynamical matrix was built again from the force constants that were calculated for the vibrations at Γ, with each of the elements below in turn given another mass, and modes were paired by the overlap of their eigenvectors. A star marks a pair whose squared overlap is under 0.7, where the new mass mixes neighbouring modes and the shift means little. The masses are physical constants.

| Element | Usual mass (amu) | Substituted mass (amu) |
| --- | --- | --- |
| O | 15.999 | 17.999 |
| Cr | 51.996 | 53.939 |
| Ag | 107.868 | 108.905 |

| cm⁻¹ | Symmetry | O's share (%), and shift with ¹⁸O (cm⁻¹) | Cr's share (%), and shift with ⁵⁴Cr (cm⁻¹) | Ag's share (%), and shift with ¹⁰⁹Ag (cm⁻¹) |
| --- | --- | --- | --- | --- |
| 50.6 | Ag | 2, -0.07 | 1, -0.01 | 93, -0.23 |
| 54.0 | Au | 10, -0.31 | 8, -0.08 | 73, -0.19 |
| 61.8 | Ag | 11, -0.42 | 7, -0.08 | 77, -0.23 |
| 76.5 | Au | 14, -0.68 | 9, -0.13 | 60, -0.22 |
| 78.7 | Ag | 22, -1.09 | 9, -0.13 | 14, -0.05 |
| 85.7 | Ag | 28, -1.51 | 16, -0.26 | 34, -0.14 |
| 92.8 | Ag | 16, -0.96 | 9, -0.16 | 7, -0.03 |
| 105.9 | Au | 32, -2.14 | 25, -0.50 | 22, -0.11 |
| 108.1 | Ag | 54, -3.39 | 13, -0.26 | 33, -0.17 |
| 113.4 | Au | 41, -2.74 | 11, -0.23 | 41, -0.22 |
| 126.7 | Au | 52, -3.92 | 34, -0.80 | 4, -0.02 |
| 131.8 | Ag | 43, -3.65 | 17, -0.42 | 8, -0.05 |
| 134.0 | Au | 58, -5.27 | 22, -0.55 | 2, -0.01 |
| 135.9 | Au | 60, -4.14 | 11, -0.27 | 2, -0.01 |
| 139.6 | Ag | 58, -4.88 | 31, -0.81 | 2, -0.01 |
| 142.0 | Ag | 68, -5.67 | 12, -0.31 | 8, -0.05 |
| 147.0 | Ag | 72, -5.71 | 16, -0.44 | 2, -0.02 |
| 152.2 | Au | 60, -5.47 | 21, -0.61 | 8, -0.06 |
| 160.5 | Au | 45, -4.45 | 11, -0.34 | 3, -0.02 |
| 163.9 | Ag | 52, -5.12 | 44, -1.32 | 1, 0.00 |
| 170.0 | Au | 85, -8.17 | 4, -0.12 | 6, -0.05 |
| 170.6 | Ag | 52, -5.26 | 29, -0.91 | 1, -0.01 |
| 182.1 | Au | 78, -7.95 | 6, -0.21 | 0, 0.00 |
| 182.2 | Ag | 64, -6.71 | 25, -0.82 | 6, -0.05 |
| 191.7 | Au | 75, -7.98 | 7, -0.26 | 3, -0.03 |
| 197.4 | Ag | 62, -7.37 | 19, -0.69 | 1, 0.00 |
| 204.0 | Ag | 60, -6.75 | 19, -0.69 | 3, -0.03 |
| 212.1 | Au | 73, -8.86 | 23, -0.89 | 1, -0.01 |
| 213.1 | Ag | 66, -8.09 | 20, -0.78 | 8, -0.08 |
| 224.0 | Au | 84, -10.59 | 9, -0.35 | 1, -0.01 |
| 224.6 | Ag | 88, -11.13 | 9, -0.37 | 1, -0.01 |
| 231.6 | Ag | 89, -11.65 | 4, -0.19 | 0, 0.00 |
| 237.1 | Au | 83, -11.16 | 9, -0.41 | 6, -0.06 |
| 331.3 | Au | 86, -16.34 | 14, -0.85 | 0, 0.00 |
| 341.2 | Ag | 99, -19.30 | 1, -0.06 | 0, 0.00 |
| 342.0 | Au | 84, -16.65 | 15, -0.94 | 0, 0.00 |
| 344.3 | Ag | 95, -18.80 | 4, -0.27 | 0, 0.00 |
| 353.8 | Au | 87, -17.83 | 13, -0.83 | 0, 0.00 |
| 354.0 | Ag | 94, -19.03 | 6, -0.38 | 0, 0.00 |
| 364.3 | Au | 92, -19.31 | 8, -0.52 | 0, 0.00 |
| 367.0 | Au | 88, -18.46 | 11, -0.76 | 0, 0.00 |
| 370.4 | Ag | 91, -19.54 | 8, -0.56 | 0, -0.01 |
| 377.1 | Au | 91, -19.75 | 9, -0.61 | 0, 0.00 |
| 381.7 | Ag | 89, -19.43 | 11, -0.73 | 0, 0.00 |
| 389.3 | Au | 86, -19.02 | 13, -0.93 | 0, 0.00 |
| 394.7 | Ag | 86, -19.38 | 14, -0.97 | 0, -0.01 |
| 401.8 | Ag | 85, -19.62 | 14, -1.05 | 0, 0.00 |
| 405.1 | Ag | 90, -20.79 | 10, -0.72 | 0, 0.00 |
| 405.6 | Au | 90, -20.98 | 9, -0.69 | 0, -0.01 |
| 441.8 | Au | 80, -20.39 | 19, -1.55 | 0, 0.00 |
| 445.9 | Ag | 85, -21.65 | 15, -1.22 | 0, 0.00 |
| 455.8 | Au | 88, -22.92 | 12, -0.95 | 0, 0.00 |
| 465.9 | Ag | 84, -22.45 | 15, -1.32 | 0, 0.00 |
| 846.0 | Au | 66, -32.75 | 34, -5.26 | 0, 0.00 |
| 852.3 | Au | 69, -34.96* | 31, -4.75 | 0, 0.00 |
| 859.3 | Ag | 65, -31.13 | 35, -5.39 | 0, 0.00 |
| 860.0 | Au | 85, -41.24* | 15, -2.53 | 0, 0.00 |
| 866.4 | Ag | 82, -44.08 | 18, -3.12 | 0, 0.00 |
| 880.5 | Ag | 82, -40.94 | 18, -2.91 | 0, 0.00 |
| 887.3 | Ag | 72, -35.73 | 28, -4.27 | 0, 0.00 |
| 893.2 | Au | 86, -44.42 | 14, -2.54 | 0, 0.00 |
| 896.8 | Au | 78, -38.60 | 22, -3.19 | 0, 0.00 |
| 906.3 | Ag | 74, -40.71* | 26, -4.55 | 0, 0.00 |
| 915.7 | Ag | 81, -38.25* | 19, -3.07 | 0, 0.00 |
| 918.1 | Au | 78, -38.71 | 22, -3.43 | 0, 0.00 |
| 921.4 | Ag | 70, -35.39 | 30, -4.60 | 0, 0.00 |
| 925.7 | Au | 68, -35.61 | 32, -5.28 | 0, 0.00 |
| 948.6 | Ag | 70, -37.16 | 30, -5.03 | 0, 0.00 |
| 973.6 | Au | 69, -38.00 | 31, -5.36 | 0, 0.00 |

For a small change of mass, or a mode that the element dominates, and unless the mode mixes with a near one of its own symmetry, a shift is close to ω[√(1 − s(1 − m/m′)) − 1], where m and m′ are the two masses and s is the element's share of the kinetic energy. That is exact for a diatomic molecule, and for any mode to first order in the change of mass. For the mode at 893 cm⁻¹ (Au) with ¹⁸O that is 893.2 × [√(1 − 0.860 × 0.1111) − 1] = -43.75 cm⁻¹, against -44.42 from the whole matrix. The shifts are harmonic, and leave out the change of volume and the disorder of a mixture of isotopes.

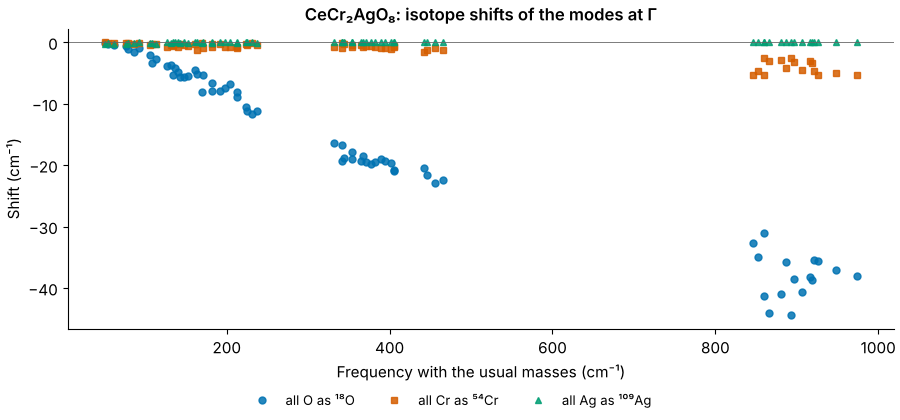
How far each real mode at Γ of polymorph S1 of CeCr2AgO8 moves when all atoms of one element are given another isotope's mass.
